# The electronic properties of each polymorph of ZnSb12O19

The nominal charges in ZnSb12O19 are Zn +2, Sb +3 and O -2. A search with a learned interatomic potential found its low states, of which a few were chosen to stand for the rest. The states were relaxed in DFT (VASP 6.6.1, r²SCAN+rVV10, PAW, a cutoff of 600 eV, no spin-orbit coupling and no U), keeping their symmetry. They were picked by the potential's energies, as the lowest states of the close polymorphs and of some unlike ones, with samples of the orderings, so some low states are left out. The relaxations used a coarser k-mesh than the final energies and bands. A structure is given by its space group, its conventional cell in Å and degrees, and one atom of each site, with its Wyckoff position and fractional coordinates. Wave vectors and meshes refer to the primitive cell that was calculated, which isn't always the one printed. An atom's neighbours are those within 1.2 times the distance of its nearest, with each distance scaled by the two atoms' covalent radii, and any within the sum of those radii.

The states, with their space group (at a looser tolerance than in the listed structures), their energy in meV per atom above the lowest in DFT and in the learned potential, their volume in Å³/atom, and their r²SCAN+rVV10 gap in eV:
S1 (an ordered state), P1: 0.0, 0.0, 16.83, 2.92 (4.25 in the hybrid)
F3-1 (one ordering of polymorph F3), P1: +1.2, +1.9, 16.36, 2.89 (4.23 in the hybrid)
S4 (an ordered state), P1: +3.1, +2.4, 16.91, 3.00 (4.32 in the hybrid)
S153 (an ordered state), P1: +14.2, +11.3, 17.48, 2.76 (4.07 in the hybrid)
S144 (an ordered state), P1: +14.2, +11.1, 17.49, 2.91 (4.23 in the hybrid)
S305 (an ordered state), P1: +17.6, +14.1, 17.44, 2.80 (4.13 in the hybrid)
S380 (an ordered state), P1: +17.6, +16.0, 17.27, 2.90 (4.21 in the hybrid)
S687 (an ordered state), P1: +22.8, +25.2, 16.04, 2.77 (4.12 in the hybrid)
F1-SQS (a special quasirandom structure of polymorph S1), P1: +26.0, +28.1, 16.66, 2.93 (4.29 in the hybrid)
The hybrid's share of exact exchange is 1/ε∞. For S144, S687, F1-SQS, S4, F3-1, S153, S380 and S305 it was taken from another low structure's ε∞. Any other ordering takes its framework's.

The polymorphs in DFT, with the static energy of the lowest state calculated for each, in meV per atom above the lowest of all and then against the competing mixture:
S1: 0.0, +46.6
F3: +1.2, +47.8
S4: +3.1, +49.7
S153: +14.2, +60.8
S144: +14.2, +60.8
S305: +17.6, +64.1
S380: +17.6, +64.2
S687: +22.8, +69.4
Of the potential's leading polymorphs, S213 has no DFT result.
In static DFT ZnSb12O19 lies 46.6 meV/atom above ZnSb2O4 and Sb2O3, which are DFT's lowest mixture of the solids that the potential put in a mixture at any temperature. With the potential's free energies shifted by DFT, the lowest polymorph with DFT and its free energy above the products in meV per atom are S1 at +45.5 at 100 K, S1 at +43.4 at 300 K, S1 at +41.7 at 450 K, S1 at +40.1 at 600 K and S4 at +36.7 at 900 K. On that basis, at 100, 300, 450, 600 and 900 K ZnSb12O19 is unstable, and would split into Sb2O3 and ZnSb2O4.
Warning, printed by the script: states were filed under a framework by their neighbours' distances. An atom-by-atom test suggests, though a looser one doesn't, that the lowest structure at 300 K isn't an ordering of the framework that it's filed under, so it's a polymorph of its own, and that framework's mixed sites don't describe it. No lowest free energy changes.

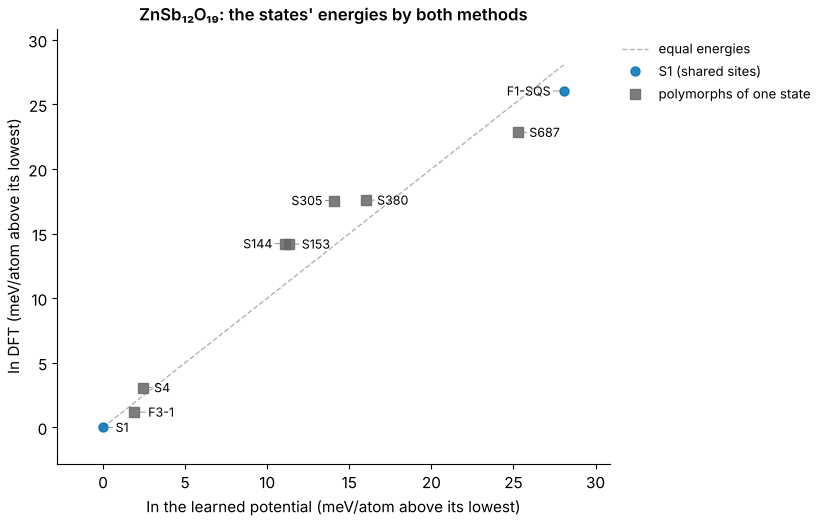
The static energies of the 9 states relaxed in r²SCAN+rVV10 against the learned potential's, by polymorph. Both put S1 lowest. After a common shift the two differ by 2.1 meV/atom, as a root mean square.

## Each polymorph's properties

The polymorphs' properties are for static structures, with no thermal expansion and no shift of the gap by vibrations.

Polymorph S153, which is taken as one ordered structure:
volume: 17.48 Å³/atom
r²SCAN+rVV10 gap: 2.765 eV
r²SCAN+rVV10 direct gap: 2.868 eV
gap in the hybrid: 4.073 eV
mean inverse hole mass: 0.42 per electron mass
mean inverse electron mass: 0.72 per electron mass

Polymorph S144, which is taken as one ordered structure:
volume: 17.49 Å³/atom
r²SCAN+rVV10 gap: 2.911 eV
r²SCAN+rVV10 direct gap: 3.057 eV
gap in the hybrid: 4.231 eV
mean inverse hole mass: 0.42 per electron mass
mean inverse electron mass: 0.64 per electron mass

Polymorph S305, which is taken as one ordered structure:
volume: 17.44 Å³/atom
r²SCAN+rVV10 gap: 2.804 eV
r²SCAN+rVV10 direct gap: 2.875 eV
gap in the hybrid: 4.130 eV
mean inverse hole mass: 0.43 per electron mass
mean inverse electron mass: 0.78 per electron mass

Polymorph S380, which is taken as one ordered structure:
volume: 17.27 Å³/atom
r²SCAN+rVV10 gap: 2.904 eV
r²SCAN+rVV10 direct gap: 2.906 eV
gap in the hybrid: 4.214 eV
mean inverse hole mass: 0.42 per electron mass
mean inverse electron mass: 0.51 per electron mass

Polymorph S687, which is taken as one ordered structure:
volume: 16.04 Å³/atom
r²SCAN+rVV10 gap: 2.765 eV
r²SCAN+rVV10 direct gap: 2.881 eV
gap in the hybrid: 4.120 eV
mean inverse hole mass: 0.07 per electron mass
mean inverse electron mass: 0.54 per electron mass

The mean density of states of polymorph S1 at 300 K, per eV and atom, every 0.2 eV from -8 eV, with each ordering's valence top or Fermi level at 0:
0.22 0.20 0.17 0.21 0.18 0.18 0.11 0.09 0.10 0.13 0.34 0.45 0.52 0.68 0.67 0.63 0.61 0.66 0.65 0.60 0.55 0.56 0.53 0.59 0.64 0.63 0.70 0.74 0.81 0.86 0.89 0.88 0.90 0.70 0.60 0.51 0.58 0.60 0.59 0.42 0.19 0.01 0.00 0.00 0.00 0.00 0.00 0.00 0.00 0.00 0.00 0.00 0.00 0.00 0.02 0.13 0.18 0.24 0.27 0.36 0.40 0.43 0.49 0.46 0.40 0.43 0.39 0.39 0.43 0.36 0.41 0.41 0.40 0.41 0.41 0.47 0.44 0.41 0.39 0.40 0.41 0.34

The mean density of states of polymorph S1 at 900 K, per eV and atom, every 0.2 eV from -8 eV, with each ordering's valence top or Fermi level at 0:
0.22 0.20 0.17 0.21 0.18 0.18 0.11 0.09 0.10 0.13 0.34 0.45 0.52 0.68 0.67 0.63 0.61 0.66 0.65 0.60 0.55 0.56 0.53 0.59 0.64 0.63 0.70 0.74 0.81 0.86 0.89 0.88 0.90 0.70 0.60 0.51 0.58 0.60 0.59 0.42 0.19 0.01 0.00 0.00 0.00 0.00 0.00 0.00 0.00 0.00 0.00 0.00 0.00 0.00 0.02 0.13 0.18 0.24 0.27 0.36 0.40 0.43 0.49 0.46 0.40 0.43 0.39 0.39 0.43 0.36 0.41 0.41 0.40 0.41 0.41 0.47 0.44 0.41 0.39 0.40 0.41 0.34

The mean density of states of polymorph S4 at 300 K, per eV and atom, every 0.2 eV from -8 eV, with each ordering's valence top or Fermi level at 0:
0.21 0.17 0.18 0.16 0.19 0.19 0.09 0.07 0.11 0.06 0.27 0.53 0.62 0.58 0.65 0.71 0.71 0.64 0.60 0.61 0.62 0.53 0.53 0.61 0.64 0.72 0.74 0.75 0.86 0.84 0.92 0.89 0.75 0.63 0.61 0.61 0.54 0.57 0.48 0.43 0.16 0.00 0.00 0.00 0.00 0.00 0.00 0.00 0.00 0.00 0.00 0.00 0.00 0.00 0.01 0.13 0.23 0.26 0.35 0.42 0.50 0.43 0.38 0.37 0.41 0.41 0.43 0.42 0.46 0.45 0.42 0.46 0.45 0.40 0.40 0.40 0.36 0.36 0.36 0.34 0.32 0.27 0.27

The mean density of states of polymorph S4 at 900 K, per eV and atom, every 0.2 eV from -8 eV, with each ordering's valence top or Fermi level at 0:
0.21 0.17 0.18 0.16 0.19 0.19 0.09 0.07 0.11 0.06 0.27 0.53 0.62 0.58 0.65 0.71 0.71 0.64 0.60 0.61 0.62 0.53 0.53 0.61 0.64 0.72 0.74 0.75 0.86 0.84 0.92 0.89 0.75 0.63 0.61 0.61 0.54 0.57 0.48 0.43 0.16 0.00 0.00 0.00 0.00 0.00 0.00 0.00 0.00 0.00 0.00 0.00 0.00 0.00 0.01 0.13 0.23 0.26 0.35 0.42 0.50 0.43 0.38 0.37 0.41 0.41 0.43 0.42 0.46 0.45 0.42 0.46 0.45 0.40 0.40 0.40 0.36 0.36 0.36 0.34 0.32 0.27 0.27

The mean density of states of polymorph F3 at 300 K, per eV and atom, every 0.2 eV from -8 eV, with each ordering's valence top or Fermi level at 0:
0.18 0.17 0.18 0.21 0.16 0.13 0.14 0.11 0.13 0.19 0.33 0.43 0.65 0.69 0.65 0.65 0.67 0.64 0.56 0.58 0.61 0.60 0.58 0.62 0.66 0.65 0.67 0.72 0.79 0.90 0.87 0.89 0.74 0.63 0.61 0.57 0.58 0.61 0.48 0.33 0.20 0.01 0.00 0.00 0.00 0.00 0.00 0.00 0.00 0.00 0.00 0.00 0.00 0.00 0.03 0.16 0.23 0.25 0.34 0.37 0.41 0.45 0.42 0.38 0.41 0.38 0.42 0.43 0.39 0.39 0.40 0.41 0.41 0.39 0.42 0.46 0.45 0.41 0.37 0.41 0.38 0.34

The mean density of states of polymorph F3 at 900 K, per eV and atom, every 0.2 eV from -8 eV, with each ordering's valence top or Fermi level at 0:
0.18 0.17 0.18 0.21 0.16 0.13 0.14 0.11 0.13 0.19 0.33 0.43 0.65 0.69 0.65 0.65 0.67 0.64 0.56 0.58 0.61 0.60 0.58 0.62 0.66 0.65 0.67 0.72 0.79 0.90 0.87 0.89 0.74 0.63 0.61 0.57 0.58 0.61 0.48 0.33 0.20 0.01 0.00 0.00 0.00 0.00 0.00 0.00 0.00 0.00 0.00 0.00 0.00 0.00 0.03 0.16 0.23 0.25 0.34 0.37 0.41 0.45 0.42 0.38 0.41 0.38 0.42 0.43 0.39 0.39 0.40 0.41 0.41 0.39 0.42 0.46 0.45 0.41 0.37 0.41 0.38 0.34

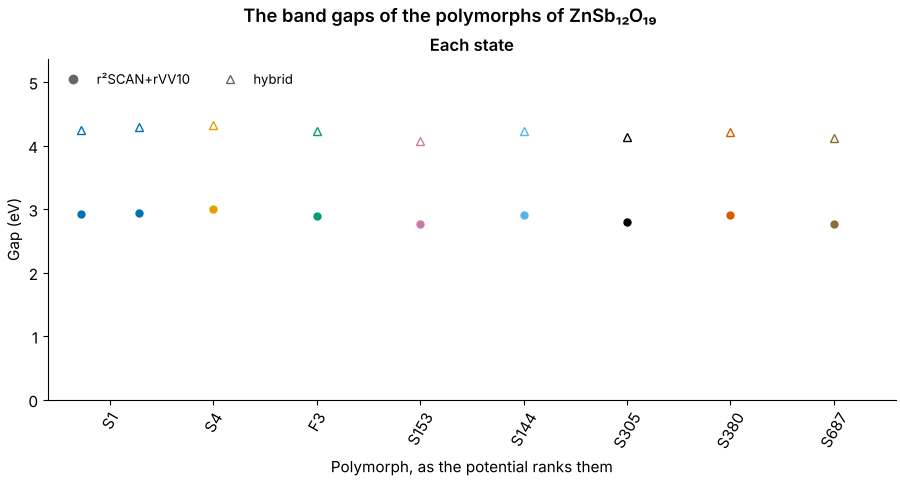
The gaps of each polymorph's states that have DFT, with the hybrid's as triangles; in r²SCAN+rVV10 S1 has 2.92 to 2.93 eV, counting the cell that began quasirandom.

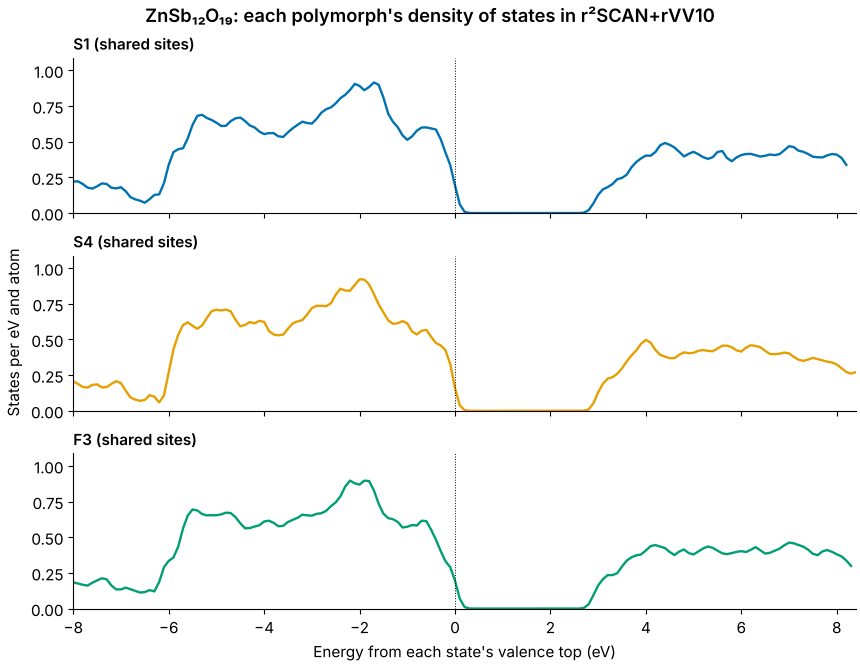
The density of states of S1, S4 and F3, the lowest 3 polymorphs in the potential at 300 K that have DFT. Each state's valence top is put at 0, and each is smeared by 0.1 eV.
